# The melt: density, structure, diffusion, conductivity and viscosity: K3Na7Li8Si6O3F36, polymorph F1

The nominal charges in K3Na7Li8Si6O3F36 are K +1, Na +1, Li +1, Si +4, O -2 and F -1.

Classical molecular dynamics of the melt in a learned interatomic potential, with diffusion from mean squared displacements and viscosity from the Green–Kubo relation. A melt has no memory of a polymorph, so this holds for the composition. The box holds 504 atoms for 82 ps, so the melt cannot part into two liquids or lose a gas as a real one might, and diffusion in so small a box is somewhat too slow. The nuclei are classical, and the potential has no explicit electrons.

A box of 504 atoms was melted at 1360 K and drawn out into a cube. Copies were run at 1.05, 1.2 and 1.35 times 840 K, from which a slab of polymorph F1 showed signs of melting beside its melt in the runs on the crystal. The melting point may lie well below that. Each settled for 12 ps and was measured for 20 ps at zero pressure, and then ran for 50 ps at its mean volume with a weak thermostat. The time step was 2 fs.

A run is left out if it swelled to over 2.5 times the volume of the crystal at rest, as when something boils off, or if its volume drifted steadily by over 6% from the first three tenths of the measured stretch to the last three. So is any run hotter than one that swelled.

| T (K) | Volume over the crystal's | Drift (%) | Kept |
| --- | --- | --- | --- |
| 880 | 1.29 ± 0.01 | 1.2 | yes |
| 1010 | 1.33 ± 0.02 | -2.9 | yes |
| 1130 | 1.38 ± 0.02 | -2.5 | yes |

## Density and heat capacity

The enthalpy is measured from the crystal at rest, whose volume is 11.85 Å³ per atom. Errors are from five blocks, and are doubled, since a melt's blocks are correlated. The density is 1.66054 × 19.590/V, where 19.590 is the mean atomic mass.

| T set (K) | T found (K) | Enthalpy (meV/atom) | V (Å³/atom) | Density (g/cm³) |
| --- | --- | --- | --- | --- |
| 880 | 879 | 305.9 ± 2.2 | 15.29 ± 0.12 | 2.127 ± 0.016 |
| 1010 | 1010 | 349.5 ± 4.3 | 15.82 ± 0.25 | 2.056 ± 0.032 |
| 1130 | 1090 | 380.9 ± 5.2 | 16.34 ± 0.22 | 1.990 ± 0.027 |

A melt that is still settling, or boiling, shows a drift. These are successive tenths of each measured stretch, as the enthalpy and V.

| Tenth | 880 K | 1010 K | 1130 K |
| --- | --- | --- | --- |
| 1 | 303.2, 15.11 | 355.1, 16.21 | 384.4, 16.65 |
| 2 | 303.5, 15.26 | 357.1, 16.08 | 376.0, 16.42 |
| 3 | 306.9, 15.33 | 355.7, 16.22 | 371.6, 16.20 |
| 4 | 303.9, 15.37 | 350.5, 15.95 | 375.5, 16.37 |
| 5 | 299.3, 15.23 | 347.5, 15.63 | 384.1, 16.69 |
| 6 | 310.5, 15.20 | 347.1, 15.46 | 388.1, 16.58 |
| 7 | 306.4, 15.21 | 338.3, 15.56 | 385.4, 16.47 |
| 8 | 305.3, 15.24 | 353.1, 15.84 | 389.3, 16.06 |
| 9 | 313.5, 15.47 | 345.4, 15.78 | 377.2, 16.07 |
| 10 | 306.5, 15.52 | 345.5, 15.47 | 377.8, 15.92 |

A straight line's slope is Σ (T − T̄) y / Σ (T − T̄)², with the temperatures found, and its error is from the points' errors or their scatter, whichever is larger. With y = ln V the expansion is 7.02/22694 = 309 ± 71 × 10⁻⁶/K, and with y the enthalpy the heat capacity is 8021/22694 = 0.3534 meV/K per atom, or 4.10 ± 0.29 k.

## Structure

g(r) is the density of one element's atoms at a distance r from another's, over their mean density. It was gathered in steps of 0.05 Å, and is printed in steps of 0.1 Å from the first that isn't empty.

At 880 K:

| r (Å) | Li–Li | Li–O | Li–F | Li–Na | Li–Si | Li–K | O–O | O–F | O–Na | O–Si | O–K | F–F | F–Na | F–Si | F–K | Na–Na | Na–Si | Na–K | Si–Si | Si–K | K–K |
| --- | --- | --- | --- | --- | --- | --- | --- | --- | --- | --- | --- | --- | --- | --- | --- | --- | --- | --- | --- | --- | --- |
| 1.45 | 0 | 0 | 0.01 | 0 | 0 | 0 | 0 | 0 | 0 | 1.55 | 0 | 0 | 0 | 0.19 | 0 | 0 | 0 | 0 | 0 | 0 | 0 |
| 1.55 | 0 | 0.01 | 0.36 | 0 | 0 | 0 | 0 | 0 | 0 | 27.17 | 0 | 0 | 0 | 5.25 | 0 | 0 | 0 | 0 | 0 | 0 | 0 |
| 1.65 | 0 | 0.05 | 2.16 | 0 | 0 | 0 | 0 | 0 | 0 | 34.89 | 0 | 0 | 0 | 14.51 | 0 | 0 | 0 | 0 | 0 | 0 | 0 |
| 1.75 | 0 | 0.15 | 4.57 | 0 | 0 | 0 | 0 | 0 | 0 | 20.49 | 0 | 0 | 0 | 10.02 | 0 | 0 | 0 | 0 | 0 | 0 | 0 |
| 1.85 | 0 | 0.53 | 4.78 | 0 | 0 | 0 | 0 | 0 | 0 | 5.75 | 0 | 0 | 0.08 | 2.45 | 0 | 0 | 0 | 0 | 0 | 0 | 0 |
| 1.95 | 0 | 0.68 | 3.59 | 0 | 0 | 0 | 0 | 0 | 0.05 | 0.92 | 0 | 0 | 0.66 | 0.44 | 0 | 0 | 0 | 0 | 0 | 0 | 0 |
| 2.05 | 0.05 | 0.65 | 2.37 | 0 | 0 | 0 | 0 | 0.01 | 0.19 | 0.14 | 0 | 0.04 | 1.86 | 0.06 | 0 | 0 | 0 | 0 | 0 | 0 | 0 |
| 2.15 | 0.25 | 0.66 | 1.57 | 0.01 | 0 | 0 | 0 | 0.15 | 0.59 | 0.03 | 0 | 0.44 | 3.00 | 0.02 | 0.05 | 0 | 0 | 0 | 0 | 0 | 0 |
| 2.25 | 0.74 | 0.50 | 1.06 | 0.03 | 0 | 0.01 | 0 | 1.39 | 1.14 | 0 | 0 | 1.48 | 3.23 | 0.01 | 0.30 | 0 | 0 | 0 | 0 | 0 | 0 |
| 2.35 | 1.22 | 0.50 | 0.77 | 0.08 | 0.01 | 0 | 0 | 4.31 | 1.43 | 0 | 0.03 | 2.45 | 2.83 | 0.01 | 0.91 | 0.01 | 0 | 0 | 0 | 0 | 0 |
| 2.45 | 1.96 | 0.29 | 0.58 | 0.27 | 0.08 | 0 | 0.19 | 6.42 | 1.23 | 0 | 0.27 | 2.10 | 2.20 | 0.01 | 1.79 | 0.01 | 0 | 0 | 0 | 0 | 0 |
| 2.55 | 2.60 | 0.31 | 0.52 | 0.51 | 0.24 | 0.02 | 0.65 | 5.46 | 1.20 | 0 | 0.55 | 1.32 | 1.70 | 0.02 | 2.22 | 0.04 | 0 | 0 | 0 | 0 | 0 |
| 2.65 | 3.01 | 0.30 | 0.49 | 0.87 | 0.48 | 0.06 | 0.87 | 3.34 | 0.98 | 0 | 0.86 | 0.91 | 1.32 | 0.03 | 2.30 | 0.13 | 0.04 | 0.01 | 0.01 | 0 | 0 |
| 2.75 | 3.39 | 0.37 | 0.48 | 1.35 | 0.73 | 0.17 | 0.75 | 1.98 | 0.86 | 0 | 1.09 | 0.89 | 1.08 | 0.06 | 2.16 | 0.22 | 0.12 | 0.03 | 0.10 | 0 | 0 |
| 2.85 | 3.37 | 0.23 | 0.48 | 1.72 | 1.02 | 0.36 | 0.38 | 1.02 | 0.88 | 0 | 0.95 | 1.00 | 0.88 | 0.11 | 1.92 | 0.35 | 0.40 | 0.06 | 0.48 | 0 | 0 |
| 2.95 | 3.34 | 0.37 | 0.48 | 1.96 | 1.19 | 0.42 | 0.10 | 0.61 | 0.82 | 0 | 1.03 | 1.10 | 0.79 | 0.16 | 1.57 | 0.58 | 0.90 | 0.10 | 1.56 | 0.02 | 0.02 |
| 3.05 | 3.09 | 0.40 | 0.56 | 2.27 | 1.36 | 0.60 | 0.02 | 0.40 | 0.75 | 0 | 1.12 | 1.11 | 0.70 | 0.24 | 1.33 | 0.72 | 1.59 | 0.19 | 3.34 | 0.09 | 0 |
| 3.15 | 3.03 | 0.43 | 0.56 | 2.13 | 1.41 | 1.00 | 0 | 0.31 | 0.69 | 0 | 0.97 | 1.12 | 0.67 | 0.31 | 1.11 | 1.12 | 2.27 | 0.32 | 3.91 | 0.34 | 0.07 |
| 3.25 | 2.83 | 0.51 | 0.65 | 2.33 | 1.44 | 1.06 | 0 | 0.38 | 0.76 | 0.01 | 0.99 | 1.18 | 0.66 | 0.42 | 1.02 | 1.38 | 2.53 | 0.47 | 2.42 | 0.67 | 0.27 |
| 3.35 | 2.55 | 0.56 | 0.69 | 2.24 | 1.31 | 1.14 | 0.05 | 0.75 | 0.65 | 0.02 | 1.12 | 1.28 | 0.68 | 0.52 | 0.87 | 1.62 | 2.71 | 0.63 | 0.65 | 1.48 | 0.30 |
| 3.45 | 2.26 | 0.65 | 0.80 | 2.06 | 1.24 | 1.32 | 0 | 1.00 | 0.81 | 0.02 | 0.87 | 1.19 | 0.71 | 0.63 | 0.80 | 1.60 | 2.53 | 0.85 | 0.09 | 2.12 | 0.33 |
| 3.55 | 1.97 | 0.66 | 0.84 | 1.90 | 1.11 | 1.19 | 0.04 | 0.71 | 0.92 | 0.04 | 0.91 | 0.99 | 0.72 | 0.72 | 0.76 | 1.71 | 2.39 | 0.97 | 0.03 | 2.51 | 0.61 |
| 3.65 | 1.60 | 0.76 | 0.92 | 1.83 | 0.85 | 1.29 | 0.04 | 0.48 | 0.97 | 0.09 | 1.04 | 0.87 | 0.73 | 0.81 | 0.75 | 1.67 | 2.26 | 1.14 | 0 | 2.98 | 0.73 |
| 3.75 | 1.33 | 0.79 | 1.01 | 1.62 | 0.74 | 1.22 | 0.10 | 0.42 | 1.04 | 0.10 | 1.16 | 0.81 | 0.80 | 0.95 | 0.73 | 1.58 | 2.01 | 1.36 | 0.01 | 3.20 | 0.87 |
| 3.85 | 1.10 | 0.84 | 1.10 | 1.44 | 0.60 | 1.20 | 0.07 | 0.42 | 1.07 | 0.12 | 1.13 | 0.78 | 0.85 | 1.11 | 0.75 | 1.63 | 1.74 | 1.36 | 0.01 | 2.94 | 1.07 |
| 3.95 | 0.97 | 0.93 | 1.20 | 1.30 | 0.54 | 1.02 | 0.11 | 0.43 | 1.22 | 0.15 | 1.25 | 0.78 | 0.93 | 1.17 | 0.80 | 1.53 | 1.41 | 1.39 | 0.02 | 2.89 | 1.25 |
| 4.05 | 0.88 | 1.09 | 1.27 | 1.18 | 0.48 | 1.06 | 0.14 | 0.47 | 1.25 | 0.23 | 1.20 | 0.79 | 1.01 | 1.22 | 0.76 | 1.44 | 1.19 | 1.43 | 0.06 | 2.66 | 1.38 |
| 4.15 | 0.86 | 1.07 | 1.31 | 1.00 | 0.44 | 0.97 | 0.22 | 0.53 | 1.41 | 0.27 | 1.29 | 0.80 | 1.08 | 1.19 | 0.83 | 1.39 | 0.96 | 1.31 | 0.08 | 2.39 | 1.24 |
| 4.25 | 0.84 | 1.17 | 1.32 | 0.95 | 0.46 | 0.84 | 0.22 | 0.53 | 1.55 | 0.35 | 1.37 | 0.84 | 1.16 | 1.22 | 0.87 | 1.18 | 0.83 | 1.28 | 0.12 | 1.99 | 1.62 |
| 4.35 | 0.89 | 1.01 | 1.29 | 0.86 | 0.52 | 0.75 | 0.18 | 0.62 | 1.66 | 0.37 | 1.40 | 0.87 | 1.26 | 1.20 | 0.93 | 1.10 | 0.66 | 1.17 | 0.18 | 1.69 | 1.36 |
| 4.45 | 0.88 | 0.91 | 1.27 | 0.80 | 0.49 | 0.81 | 0.22 | 0.68 | 1.77 | 0.45 | 1.64 | 0.92 | 1.30 | 1.17 | 1.01 | 1.05 | 0.67 | 1.14 | 0.27 | 1.43 | 1.54 |
| 4.55 | 0.90 | 0.87 | 1.24 | 0.82 | 0.51 | 0.74 | 0.30 | 0.71 | 1.73 | 0.44 | 1.76 | 0.95 | 1.31 | 1.14 | 1.10 | 0.96 | 0.59 | 1.08 | 0.31 | 1.07 | 1.61 |
| 4.65 | 1.00 | 0.80 | 1.20 | 0.73 | 0.64 | 0.67 | 0.42 | 0.80 | 1.63 | 0.50 | 1.99 | 1.00 | 1.25 | 1.16 | 1.12 | 0.97 | 0.57 | 1.04 | 0.43 | 1.05 | 1.48 |
| 4.75 | 1.03 | 0.81 | 1.13 | 0.76 | 0.66 | 0.61 | 0.34 | 0.85 | 1.42 | 0.61 | 1.96 | 1.03 | 1.21 | 1.16 | 1.25 | 0.90 | 0.55 | 1.03 | 0.60 | 0.91 | 1.34 |
| 4.85 | 1.12 | 0.80 | 1.07 | 0.79 | 0.72 | 0.59 | 0.47 | 0.90 | 1.33 | 0.58 | 1.98 | 1.08 | 1.16 | 1.08 | 1.25 | 0.86 | 0.59 | 0.90 | 0.66 | 0.80 | 1.39 |
| 4.95 | 1.26 | 0.82 | 1.07 | 0.83 | 0.78 | 0.57 | 0.54 | 1.00 | 1.06 | 0.60 | 1.95 | 1.08 | 1.11 | 1.02 | 1.25 | 0.79 | 0.61 | 0.88 | 0.80 | 0.74 | 1.40 |
| 5.05 | 1.29 | 0.79 | 1.00 | 0.85 | 0.84 | 0.61 | 0.63 | 1.05 | 0.99 | 0.75 | 1.81 | 1.08 | 1.05 | 0.96 | 1.20 | 0.79 | 0.63 | 0.80 | 0.98 | 0.74 | 1.22 |
| 5.15 | 1.36 | 0.84 | 0.96 | 0.91 | 0.91 | 0.62 | 0.73 | 1.15 | 0.95 | 0.76 | 1.78 | 1.09 | 1.01 | 0.92 | 1.16 | 0.79 | 0.69 | 0.78 | 1.11 | 0.74 | 1.16 |
| 5.25 | 1.37 | 0.79 | 0.93 | 0.97 | 1.00 | 0.62 | 0.72 | 1.15 | 0.84 | 0.80 | 1.41 | 1.07 | 1.00 | 0.89 | 1.09 | 0.82 | 0.68 | 0.81 | 1.30 | 0.73 | 1.27 |
| 5.35 | 1.40 | 0.85 | 0.92 | 1.02 | 1.09 | 0.66 | 0.71 | 1.15 | 0.79 | 0.83 | 1.15 | 1.07 | 0.97 | 0.88 | 1.05 | 0.79 | 0.78 | 0.77 | 1.39 | 0.71 | 1.06 |
| 5.45 | 1.50 | 0.90 | 0.90 | 1.09 | 1.11 | 0.64 | 1.00 | 1.13 | 0.79 | 0.91 | 1.19 | 1.07 | 0.95 | 0.89 | 0.99 | 0.89 | 0.83 | 0.73 | 1.41 | 0.76 | 1.11 |
| 5.55 | 1.52 | 0.87 | 0.87 | 1.11 | 1.15 | 0.68 | 1.10 | 1.10 | 0.76 | 0.98 | 1.01 | 1.07 | 0.93 | 0.87 | 0.97 | 0.91 | 0.84 | 0.78 | 1.52 | 0.78 | 1.03 |
| 5.65 | 1.53 | 0.94 | 0.89 | 1.19 | 1.21 | 0.74 | 0.99 | 1.14 | 0.73 | 1.05 | 1.01 | 1.07 | 0.89 | 0.92 | 0.96 | 0.92 | 0.94 | 0.80 | 1.56 | 0.74 | 0.98 |
| 5.75 | 1.47 | 0.87 | 0.91 | 1.27 | 1.18 | 0.80 | 0.96 | 1.07 | 0.68 | 1.08 | 1.00 | 1.05 | 0.89 | 0.92 | 0.94 | 0.99 | 0.95 | 0.73 | 1.61 | 0.78 | 0.92 |
| 5.85 | 1.40 | 0.92 | 0.90 | 1.28 | 1.17 | 0.85 | 1.07 | 1.11 | 0.70 | 1.19 | 0.87 | 1.06 | 0.89 | 0.94 | 0.89 | 1.08 | 1.02 | 0.76 | 1.56 | 0.81 | 0.73 |
| 5.95 | 1.35 | 0.92 | 0.93 | 1.26 | 1.18 | 0.88 | 1.18 | 1.09 | 0.66 | 1.27 | 0.80 | 1.03 | 0.89 | 0.95 | 0.90 | 1.14 | 1.01 | 0.85 | 1.42 | 0.85 | 0.76 |

At 1010 K:

| r (Å) | Li–Li | Li–O | Li–F | Li–Na | Li–Si | Li–K | O–O | O–F | O–Na | O–Si | O–K | F–F | F–Na | F–Si | F–K | Na–Na | Na–Si | Na–K | Si–Si | Si–K | K–K |
| --- | --- | --- | --- | --- | --- | --- | --- | --- | --- | --- | --- | --- | --- | --- | --- | --- | --- | --- | --- | --- | --- |
| 1.45 | 0 | 0 | 0.03 | 0 | 0 | 0 | 0 | 0 | 0 | 2.21 | 0 | 0 | 0 | 0.27 | 0 | 0 | 0 | 0 | 0 | 0 | 0 |
| 1.55 | 0 | 0 | 0.51 | 0 | 0 | 0 | 0 | 0 | 0 | 28.14 | 0 | 0 | 0 | 6.32 | 0 | 0 | 0 | 0 | 0 | 0 | 0 |
| 1.65 | 0 | 0.16 | 2.48 | 0 | 0 | 0 | 0 | 0 | 0 | 34.48 | 0 | 0 | 0 | 14.61 | 0 | 0 | 0 | 0 | 0 | 0 | 0 |
| 1.75 | 0 | 0.53 | 4.44 | 0 | 0 | 0 | 0 | 0 | 0 | 19.43 | 0 | 0 | 0.01 | 9.16 | 0 | 0 | 0 | 0 | 0 | 0 | 0 |
| 1.85 | 0 | 0.90 | 4.48 | 0 | 0 | 0 | 0 | 0 | 0 | 6.53 | 0 | 0 | 0.12 | 2.71 | 0 | 0 | 0 | 0 | 0 | 0 | 0 |
| 1.95 | 0.03 | 1.14 | 3.52 | 0 | 0 | 0 | 0 | 0 | 0.02 | 1.19 | 0 | 0 | 0.80 | 0.53 | 0 | 0 | 0 | 0 | 0 | 0 | 0 |
| 2.05 | 0.14 | 1.04 | 2.37 | 0 | 0 | 0 | 0 | 0.01 | 0.25 | 0.17 | 0 | 0.06 | 2.04 | 0.12 | 0.01 | 0 | 0 | 0 | 0 | 0 | 0 |
| 2.15 | 0.37 | 0.72 | 1.54 | 0.01 | 0 | 0 | 0 | 0.23 | 0.62 | 0.02 | 0 | 0.47 | 2.94 | 0.03 | 0.08 | 0 | 0 | 0 | 0 | 0 | 0 |
| 2.25 | 0.82 | 0.65 | 1.07 | 0.07 | 0.01 | 0 | 0 | 1.53 | 1.04 | 0 | 0 | 1.47 | 3.11 | 0.02 | 0.38 | 0 | 0 | 0 | 0 | 0 | 0 |
| 2.35 | 1.41 | 0.44 | 0.79 | 0.17 | 0.02 | 0.01 | 0 | 4.12 | 1.13 | 0 | 0.21 | 2.27 | 2.73 | 0.01 | 0.98 | 0.01 | 0 | 0 | 0 | 0 | 0 |
| 2.45 | 1.91 | 0.36 | 0.65 | 0.34 | 0.09 | 0.01 | 0 | 5.97 | 1.13 | 0 | 0.38 | 2.08 | 2.13 | 0.02 | 1.79 | 0.01 | 0 | 0 | 0 | 0 | 0 |
| 2.55 | 2.60 | 0.33 | 0.52 | 0.69 | 0.25 | 0.08 | 0 | 5.49 | 0.98 | 0 | 0.72 | 1.43 | 1.65 | 0.02 | 2.14 | 0.08 | 0 | 0.01 | 0 | 0 | 0 |
| 2.65 | 2.80 | 0.30 | 0.50 | 1.00 | 0.48 | 0.12 | 0 | 3.72 | 0.96 | 0.01 | 1.07 | 1.00 | 1.27 | 0.03 | 2.34 | 0.14 | 0.03 | 0.01 | 0.05 | 0 | 0 |
| 2.75 | 3.15 | 0.28 | 0.47 | 1.46 | 0.73 | 0.23 | 0 | 2.13 | 0.77 | 0 | 1.07 | 0.92 | 1.14 | 0.07 | 2.08 | 0.30 | 0.16 | 0.02 | 0.15 | 0 | 0 |
| 2.85 | 3.02 | 0.37 | 0.47 | 1.74 | 1.01 | 0.40 | 0.02 | 1.14 | 0.86 | 0 | 1.13 | 0.97 | 0.92 | 0.11 | 1.84 | 0.43 | 0.44 | 0.07 | 0.52 | 0.01 | 0 |
| 2.95 | 3.16 | 0.49 | 0.50 | 2.01 | 1.15 | 0.52 | 0.02 | 0.68 | 0.70 | 0 | 1.12 | 1.04 | 0.80 | 0.19 | 1.48 | 0.74 | 0.91 | 0.16 | 1.46 | 0.04 | 0.04 |
| 3.05 | 3.09 | 0.37 | 0.53 | 2.14 | 1.28 | 0.76 | 0 | 0.46 | 0.77 | 0 | 1.31 | 1.10 | 0.77 | 0.24 | 1.34 | 0.92 | 1.56 | 0.21 | 3.18 | 0.12 | 0.06 |
| 3.15 | 2.84 | 0.48 | 0.57 | 2.13 | 1.33 | 0.91 | 0.04 | 0.36 | 0.72 | 0.01 | 1.12 | 1.07 | 0.70 | 0.33 | 1.16 | 1.20 | 2.05 | 0.38 | 3.59 | 0.42 | 0.16 |
| 3.25 | 2.85 | 0.50 | 0.63 | 2.13 | 1.31 | 1.10 | 0.03 | 0.49 | 0.62 | 0.01 | 1.11 | 1.16 | 0.70 | 0.42 | 1.02 | 1.26 | 2.34 | 0.49 | 2.48 | 0.83 | 0.12 |
| 3.35 | 2.52 | 0.63 | 0.69 | 2.15 | 1.24 | 1.36 | 0.02 | 0.79 | 0.73 | 0.02 | 1.03 | 1.25 | 0.68 | 0.53 | 0.92 | 1.55 | 2.34 | 0.65 | 0.78 | 1.50 | 0.21 |
| 3.45 | 2.27 | 0.73 | 0.74 | 2.08 | 1.17 | 1.37 | 0.10 | 0.91 | 0.90 | 0.03 | 1.12 | 1.17 | 0.70 | 0.63 | 0.85 | 1.57 | 2.42 | 0.83 | 0.19 | 2.13 | 0.37 |
| 3.55 | 1.96 | 0.73 | 0.83 | 1.87 | 0.99 | 1.37 | 0.03 | 0.71 | 0.79 | 0.01 | 0.94 | 1.00 | 0.72 | 0.71 | 0.83 | 1.63 | 2.31 | 1.00 | 0.02 | 2.65 | 0.59 |
| 3.65 | 1.52 | 0.73 | 0.90 | 1.78 | 0.90 | 1.35 | 0.04 | 0.55 | 0.87 | 0.03 | 0.89 | 0.87 | 0.76 | 0.84 | 0.75 | 1.58 | 2.16 | 1.19 | 0.01 | 2.89 | 0.67 |
| 3.75 | 1.35 | 0.83 | 0.94 | 1.62 | 0.66 | 1.33 | 0.12 | 0.43 | 1.01 | 0.07 | 1.17 | 0.82 | 0.80 | 0.95 | 0.77 | 1.54 | 2.05 | 1.26 | 0.03 | 3.10 | 0.79 |
| 3.85 | 1.26 | 0.89 | 1.06 | 1.45 | 0.58 | 1.31 | 0.05 | 0.41 | 0.99 | 0.13 | 1.13 | 0.81 | 0.84 | 1.11 | 0.77 | 1.52 | 1.73 | 1.30 | 0.03 | 2.77 | 0.87 |
| 3.95 | 1.15 | 0.99 | 1.13 | 1.37 | 0.54 | 1.25 | 0.14 | 0.44 | 1.12 | 0.14 | 1.29 | 0.79 | 0.91 | 1.20 | 0.79 | 1.47 | 1.43 | 1.37 | 0.06 | 2.74 | 1.03 |
| 4.05 | 0.91 | 1.01 | 1.21 | 1.18 | 0.48 | 1.18 | 0.14 | 0.46 | 1.31 | 0.18 | 1.26 | 0.80 | 1.00 | 1.18 | 0.81 | 1.41 | 1.17 | 1.41 | 0.08 | 2.59 | 1.08 |
| 4.15 | 0.88 | 1.11 | 1.28 | 1.07 | 0.47 | 1.04 | 0.14 | 0.49 | 1.38 | 0.17 | 1.24 | 0.81 | 1.07 | 1.20 | 0.82 | 1.23 | 1.06 | 1.28 | 0.13 | 2.35 | 1.44 |
| 4.25 | 0.89 | 1.02 | 1.30 | 0.93 | 0.49 | 1.03 | 0.22 | 0.52 | 1.51 | 0.25 | 1.23 | 0.84 | 1.16 | 1.20 | 0.90 | 1.24 | 0.89 | 1.30 | 0.20 | 1.98 | 1.18 |
| 4.35 | 0.84 | 1.09 | 1.25 | 0.83 | 0.47 | 0.87 | 0.23 | 0.57 | 1.65 | 0.32 | 1.48 | 0.89 | 1.24 | 1.16 | 0.92 | 1.10 | 0.74 | 1.21 | 0.25 | 1.69 | 1.60 |
| 4.45 | 0.88 | 0.94 | 1.25 | 0.84 | 0.55 | 0.88 | 0.29 | 0.64 | 1.77 | 0.38 | 1.63 | 0.91 | 1.28 | 1.17 | 0.99 | 1.18 | 0.74 | 1.18 | 0.32 | 1.32 | 1.17 |
| 4.55 | 0.99 | 0.92 | 1.24 | 0.82 | 0.58 | 0.71 | 0.19 | 0.70 | 1.65 | 0.41 | 1.64 | 0.96 | 1.31 | 1.12 | 1.12 | 0.99 | 0.67 | 1.12 | 0.47 | 1.23 | 1.56 |
| 4.65 | 0.99 | 0.81 | 1.18 | 0.74 | 0.65 | 0.70 | 0.40 | 0.77 | 1.55 | 0.54 | 1.90 | 1.00 | 1.27 | 1.12 | 1.19 | 0.97 | 0.62 | 1.09 | 0.48 | 1.05 | 1.26 |
| 4.75 | 1.04 | 0.83 | 1.13 | 0.78 | 0.64 | 0.71 | 0.48 | 0.82 | 1.47 | 0.54 | 1.78 | 1.04 | 1.22 | 1.11 | 1.26 | 0.87 | 0.60 | 1.04 | 0.63 | 1.00 | 1.20 |
| 4.85 | 1.11 | 0.78 | 1.07 | 0.80 | 0.71 | 0.64 | 0.45 | 0.90 | 1.29 | 0.54 | 1.94 | 1.05 | 1.16 | 1.07 | 1.29 | 0.85 | 0.64 | 0.92 | 0.73 | 0.75 | 1.30 |
| 4.95 | 1.21 | 0.81 | 1.05 | 0.85 | 0.75 | 0.66 | 0.59 | 0.97 | 1.09 | 0.63 | 2.00 | 1.07 | 1.10 | 1.03 | 1.25 | 0.83 | 0.62 | 0.90 | 0.82 | 0.86 | 1.13 |
| 5.05 | 1.29 | 0.82 | 1.02 | 0.84 | 0.85 | 0.59 | 0.57 | 1.01 | 1.01 | 0.63 | 1.77 | 1.08 | 1.10 | 0.96 | 1.18 | 0.76 | 0.67 | 0.95 | 0.93 | 0.74 | 1.19 |
| 5.15 | 1.32 | 0.77 | 0.97 | 0.87 | 0.89 | 0.65 | 0.63 | 1.06 | 0.95 | 0.71 | 1.73 | 1.06 | 1.04 | 0.96 | 1.15 | 0.82 | 0.70 | 0.88 | 1.06 | 0.74 | 1.06 |
| 5.25 | 1.46 | 0.87 | 0.95 | 0.92 | 0.94 | 0.66 | 0.65 | 1.14 | 0.92 | 0.79 | 1.48 | 1.08 | 1.02 | 0.89 | 1.10 | 0.85 | 0.73 | 0.86 | 1.16 | 0.70 | 0.96 |
| 5.35 | 1.38 | 0.81 | 0.93 | 1.00 | 1.05 | 0.68 | 0.79 | 1.10 | 0.86 | 0.81 | 1.32 | 1.06 | 0.97 | 0.89 | 1.07 | 0.80 | 0.80 | 0.89 | 1.28 | 0.71 | 0.83 |
| 5.45 | 1.40 | 0.78 | 0.93 | 1.07 | 1.06 | 0.74 | 0.87 | 1.09 | 0.81 | 0.87 | 1.12 | 1.07 | 0.95 | 0.89 | 1.00 | 0.88 | 0.87 | 0.83 | 1.31 | 0.77 | 0.98 |
| 5.55 | 1.47 | 0.84 | 0.91 | 1.11 | 1.08 | 0.74 | 0.96 | 1.13 | 0.84 | 0.95 | 1.08 | 1.07 | 0.94 | 0.89 | 0.98 | 0.97 | 0.89 | 0.80 | 1.41 | 0.80 | 1.06 |
| 5.65 | 1.40 | 0.84 | 0.90 | 1.16 | 1.11 | 0.79 | 1.07 | 1.10 | 0.81 | 0.99 | 1.05 | 1.06 | 0.92 | 0.91 | 0.98 | 0.99 | 0.95 | 0.82 | 1.41 | 0.80 | 0.92 |
| 5.75 | 1.45 | 0.87 | 0.92 | 1.17 | 1.11 | 0.85 | 1.07 | 1.10 | 0.71 | 1.13 | 1.00 | 1.05 | 0.90 | 0.92 | 0.97 | 1.01 | 0.97 | 0.86 | 1.47 | 0.80 | 0.95 |
| 5.85 | 1.38 | 0.87 | 0.92 | 1.22 | 1.15 | 0.88 | 1.11 | 1.08 | 0.75 | 1.13 | 0.90 | 1.05 | 0.89 | 0.93 | 0.93 | 1.00 | 1.00 | 0.86 | 1.52 | 0.87 | 0.86 |
| 5.95 | 1.39 | 0.94 | 0.94 | 1.26 | 1.12 | 0.94 | 1.04 | 1.06 | 0.71 | 1.22 | 0.83 | 1.04 | 0.89 | 0.95 | 0.89 | 1.12 | 1.05 | 0.89 | 1.39 | 0.96 | 0.83 |

At 1130 K:

| r (Å) | Li–Li | Li–O | Li–F | Li–Na | Li–Si | Li–K | O–O | O–F | O–Na | O–Si | O–K | F–F | F–Na | F–Si | F–K | Na–Na | Na–Si | Na–K | Si–Si | Si–K | K–K |
| --- | --- | --- | --- | --- | --- | --- | --- | --- | --- | --- | --- | --- | --- | --- | --- | --- | --- | --- | --- | --- | --- |
| 1.45 | 0 | 0 | 0.05 | 0 | 0 | 0 | 0 | 0 | 0 | 2.72 | 0 | 0 | 0 | 0.34 | 0 | 0 | 0 | 0 | 0 | 0 | 0 |
| 1.55 | 0 | 0.01 | 0.70 | 0 | 0 | 0 | 0 | 0 | 0 | 29.91 | 0 | 0 | 0 | 7.19 | 0 | 0 | 0 | 0 | 0 | 0 | 0 |
| 1.65 | 0 | 0.25 | 2.57 | 0 | 0 | 0 | 0 | 0 | 0 | 33.69 | 0 | 0 | 0 | 14.63 | 0 | 0 | 0 | 0 | 0 | 0 | 0 |
| 1.75 | 0 | 0.79 | 4.45 | 0 | 0 | 0 | 0 | 0 | 0 | 17.93 | 0 | 0 | 0.01 | 9.02 | 0 | 0 | 0 | 0 | 0 | 0 | 0 |
| 1.85 | 0.01 | 0.94 | 4.29 | 0 | 0 | 0 | 0 | 0 | 0 | 6.39 | 0 | 0 | 0.16 | 2.68 | 0 | 0 | 0 | 0 | 0 | 0 | 0 |
| 1.95 | 0.03 | 1.27 | 3.23 | 0 | 0 | 0 | 0 | 0 | 0.10 | 1.39 | 0 | 0 | 0.88 | 0.60 | 0 | 0 | 0 | 0 | 0 | 0 | 0 |
| 2.05 | 0.15 | 1.10 | 2.25 | 0 | 0 | 0 | 0 | 0.01 | 0.42 | 0.30 | 0 | 0.09 | 2.11 | 0.14 | 0.01 | 0 | 0 | 0 | 0 | 0 | 0 |
| 2.15 | 0.35 | 0.92 | 1.59 | 0.02 | 0 | 0 | 0 | 0.30 | 0.91 | 0.10 | 0 | 0.54 | 2.92 | 0.04 | 0.09 | 0 | 0 | 0 | 0 | 0 | 0 |
| 2.25 | 0.79 | 0.63 | 1.08 | 0.07 | 0 | 0 | 0.07 | 1.64 | 1.16 | 0.01 | 0.02 | 1.50 | 2.90 | 0.02 | 0.48 | 0 | 0 | 0 | 0 | 0 | 0 |
| 2.35 | 1.15 | 0.53 | 0.82 | 0.16 | 0.01 | 0.01 | 0.07 | 3.72 | 1.29 | 0.02 | 0.18 | 2.21 | 2.52 | 0.02 | 1.15 | 0.01 | 0 | 0 | 0 | 0 | 0 |
| 2.45 | 1.80 | 0.39 | 0.64 | 0.35 | 0.08 | 0.03 | 0.18 | 5.22 | 1.14 | 0 | 0.33 | 2.06 | 2.08 | 0.03 | 1.81 | 0.03 | 0 | 0 | 0 | 0 | 0 |
| 2.55 | 2.16 | 0.35 | 0.57 | 0.66 | 0.24 | 0.08 | 0.59 | 5.08 | 1.13 | 0.01 | 0.78 | 1.45 | 1.64 | 0.04 | 2.14 | 0.06 | 0.01 | 0.01 | 0 | 0 | 0 |
| 2.65 | 2.45 | 0.35 | 0.52 | 0.96 | 0.51 | 0.15 | 0.86 | 3.72 | 0.97 | 0.01 | 0.98 | 1.03 | 1.30 | 0.05 | 2.17 | 0.08 | 0.05 | 0.01 | 0.05 | 0 | 0 |
| 2.75 | 2.70 | 0.36 | 0.50 | 1.43 | 0.71 | 0.24 | 0.68 | 2.40 | 0.85 | 0.01 | 0.90 | 0.96 | 1.05 | 0.09 | 2.04 | 0.26 | 0.16 | 0.06 | 0.20 | 0 | 0.02 |
| 2.85 | 2.70 | 0.39 | 0.49 | 1.72 | 0.97 | 0.44 | 0.27 | 1.31 | 0.70 | 0 | 1.20 | 0.98 | 0.94 | 0.14 | 1.78 | 0.38 | 0.46 | 0.10 | 0.76 | 0 | 0.02 |
| 2.95 | 2.65 | 0.37 | 0.52 | 1.91 | 1.04 | 0.63 | 0.15 | 0.83 | 0.62 | 0.03 | 1.16 | 1.00 | 0.83 | 0.19 | 1.52 | 0.59 | 0.89 | 0.17 | 1.76 | 0.04 | 0.02 |
| 3.05 | 2.63 | 0.43 | 0.54 | 2.07 | 1.35 | 0.88 | 0.08 | 0.56 | 0.69 | 0.01 | 0.99 | 1.04 | 0.75 | 0.26 | 1.36 | 0.81 | 1.41 | 0.30 | 2.80 | 0.13 | 0.06 |
| 3.15 | 2.37 | 0.42 | 0.56 | 2.15 | 1.29 | 1.14 | 0.02 | 0.48 | 0.75 | 0.01 | 1.07 | 1.05 | 0.73 | 0.34 | 1.14 | 1.07 | 1.84 | 0.40 | 3.31 | 0.40 | 0.16 |
| 3.25 | 2.32 | 0.52 | 0.63 | 2.04 | 1.43 | 1.33 | 0.05 | 0.50 | 0.70 | 0.04 | 1.04 | 1.18 | 0.71 | 0.39 | 1.02 | 1.25 | 2.06 | 0.53 | 2.14 | 0.86 | 0.26 |
| 3.35 | 2.25 | 0.53 | 0.69 | 2.11 | 1.37 | 1.44 | 0.08 | 0.77 | 0.73 | 0.03 | 0.88 | 1.23 | 0.69 | 0.52 | 0.94 | 1.34 | 2.33 | 0.74 | 0.79 | 1.45 | 0.29 |
| 3.45 | 1.90 | 0.59 | 0.74 | 2.03 | 1.30 | 1.54 | 0.11 | 0.86 | 0.79 | 0.08 | 0.94 | 1.16 | 0.73 | 0.61 | 0.87 | 1.47 | 2.29 | 0.80 | 0.19 | 1.97 | 0.43 |
| 3.55 | 1.63 | 0.73 | 0.80 | 1.99 | 1.08 | 1.62 | 0.17 | 0.74 | 0.89 | 0.08 | 0.91 | 0.99 | 0.73 | 0.73 | 0.83 | 1.46 | 2.32 | 1.04 | 0.05 | 2.48 | 0.67 |
| 3.65 | 1.46 | 0.75 | 0.86 | 1.83 | 0.95 | 1.44 | 0.10 | 0.55 | 0.86 | 0.11 | 1.02 | 0.86 | 0.76 | 0.82 | 0.80 | 1.56 | 2.23 | 1.14 | 0.03 | 2.69 | 0.85 |
| 3.75 | 1.17 | 0.83 | 0.96 | 1.65 | 0.84 | 1.55 | 0.10 | 0.46 | 0.98 | 0.15 | 1.01 | 0.82 | 0.79 | 0.95 | 0.81 | 1.58 | 2.11 | 1.36 | 0.04 | 2.74 | 0.83 |
| 3.85 | 0.98 | 0.96 | 1.02 | 1.51 | 0.73 | 1.36 | 0.10 | 0.43 | 1.07 | 0.17 | 1.02 | 0.81 | 0.85 | 1.08 | 0.81 | 1.50 | 1.75 | 1.32 | 0.04 | 2.87 | 0.68 |
| 3.95 | 0.90 | 0.89 | 1.10 | 1.37 | 0.64 | 1.29 | 0.14 | 0.48 | 1.11 | 0.20 | 1.26 | 0.80 | 0.90 | 1.12 | 0.83 | 1.30 | 1.43 | 1.41 | 0.09 | 2.86 | 0.84 |
| 4.05 | 0.74 | 1.04 | 1.16 | 1.20 | 0.57 | 1.33 | 0.17 | 0.50 | 1.15 | 0.29 | 1.16 | 0.82 | 0.99 | 1.19 | 0.84 | 1.40 | 1.28 | 1.36 | 0.14 | 2.30 | 0.87 |
| 4.15 | 0.72 | 1.13 | 1.21 | 1.01 | 0.58 | 1.28 | 0.22 | 0.54 | 1.28 | 0.35 | 1.30 | 0.84 | 1.06 | 1.15 | 0.84 | 1.27 | 1.02 | 1.38 | 0.15 | 2.25 | 1.04 |
| 4.25 | 0.68 | 1.02 | 1.23 | 0.97 | 0.59 | 1.13 | 0.21 | 0.56 | 1.37 | 0.37 | 1.21 | 0.84 | 1.13 | 1.18 | 0.92 | 1.24 | 0.94 | 1.43 | 0.26 | 1.88 | 1.38 |
| 4.35 | 0.72 | 1.05 | 1.24 | 0.85 | 0.61 | 1.10 | 0.34 | 0.60 | 1.48 | 0.49 | 1.37 | 0.89 | 1.21 | 1.19 | 0.97 | 1.14 | 0.80 | 1.26 | 0.33 | 1.51 | 1.06 |
| 4.45 | 0.73 | 1.02 | 1.23 | 0.81 | 0.62 | 1.02 | 0.26 | 0.65 | 1.52 | 0.47 | 1.45 | 0.92 | 1.24 | 1.13 | 1.05 | 1.08 | 0.75 | 1.16 | 0.33 | 1.44 | 1.06 |
| 4.55 | 0.72 | 1.02 | 1.21 | 0.78 | 0.62 | 0.84 | 0.26 | 0.73 | 1.62 | 0.53 | 1.54 | 0.93 | 1.27 | 1.14 | 1.16 | 0.99 | 0.69 | 1.29 | 0.46 | 1.28 | 1.14 |
| 4.65 | 0.75 | 1.01 | 1.16 | 0.78 | 0.69 | 0.78 | 0.42 | 0.79 | 1.58 | 0.50 | 1.62 | 0.99 | 1.26 | 1.11 | 1.16 | 0.95 | 0.67 | 1.07 | 0.50 | 1.05 | 1.06 |
| 4.75 | 0.81 | 0.93 | 1.11 | 0.77 | 0.72 | 0.78 | 0.47 | 0.86 | 1.38 | 0.62 | 1.82 | 1.02 | 1.22 | 1.10 | 1.24 | 0.86 | 0.64 | 1.02 | 0.64 | 0.97 | 1.11 |
| 4.85 | 0.84 | 0.95 | 1.09 | 0.80 | 0.78 | 0.74 | 0.58 | 0.91 | 1.31 | 0.57 | 1.79 | 1.04 | 1.17 | 1.04 | 1.22 | 0.89 | 0.65 | 1.02 | 0.75 | 0.82 | 1.12 |
| 4.95 | 0.96 | 0.91 | 1.07 | 0.81 | 0.85 | 0.70 | 0.68 | 0.94 | 1.20 | 0.66 | 1.73 | 1.06 | 1.13 | 1.02 | 1.20 | 0.83 | 0.70 | 0.88 | 0.75 | 0.80 | 1.06 |
| 5.05 | 0.96 | 0.87 | 1.02 | 0.82 | 0.91 | 0.76 | 0.66 | 1.00 | 1.14 | 0.66 | 1.73 | 1.07 | 1.08 | 0.96 | 1.23 | 0.77 | 0.68 | 0.94 | 0.96 | 0.81 | 1.15 |
| 5.15 | 0.99 | 0.87 | 0.99 | 0.89 | 1.01 | 0.75 | 0.67 | 1.03 | 1.00 | 0.73 | 1.58 | 1.06 | 1.02 | 0.94 | 1.17 | 0.78 | 0.72 | 0.93 | 0.99 | 0.76 | 0.97 |
| 5.25 | 0.99 | 0.87 | 0.97 | 0.95 | 1.01 | 0.73 | 0.76 | 1.09 | 0.97 | 0.71 | 1.35 | 1.06 | 1.00 | 0.91 | 1.14 | 0.80 | 0.72 | 0.84 | 1.17 | 0.74 | 0.96 |
| 5.35 | 1.05 | 0.94 | 0.94 | 1.01 | 1.09 | 0.75 | 0.91 | 1.09 | 0.97 | 0.71 | 1.20 | 1.05 | 1.00 | 0.92 | 1.08 | 0.84 | 0.77 | 0.87 | 1.17 | 0.76 | 0.90 |
| 5.45 | 1.17 | 0.93 | 0.95 | 1.03 | 1.15 | 0.81 | 0.84 | 1.08 | 0.81 | 0.97 | 1.18 | 1.06 | 0.95 | 0.91 | 1.04 | 0.78 | 0.83 | 0.85 | 1.31 | 0.75 | 0.93 |
| 5.55 | 1.18 | 0.91 | 0.93 | 1.04 | 1.17 | 0.85 | 0.89 | 1.10 | 0.80 | 0.82 | 1.16 | 1.06 | 0.93 | 0.92 | 1.01 | 0.89 | 0.87 | 0.87 | 1.33 | 0.77 | 0.92 |
| 5.65 | 1.20 | 0.97 | 0.92 | 1.08 | 1.24 | 0.85 | 1.03 | 1.10 | 0.81 | 1.08 | 1.03 | 1.06 | 0.92 | 0.93 | 0.98 | 0.90 | 0.92 | 0.87 | 1.24 | 0.77 | 0.76 |
| 5.75 | 1.23 | 0.90 | 0.92 | 1.10 | 1.18 | 0.95 | 1.05 | 1.08 | 0.81 | 1.03 | 1.03 | 1.04 | 0.90 | 0.94 | 0.96 | 0.98 | 0.94 | 0.90 | 1.40 | 0.83 | 0.87 |
| 5.85 | 1.16 | 0.99 | 0.92 | 1.18 | 1.23 | 0.98 | 1.08 | 1.09 | 0.78 | 1.08 | 0.76 | 1.04 | 0.88 | 0.94 | 0.93 | 1.03 | 1.00 | 0.85 | 1.47 | 0.76 | 0.98 |
| 5.95 | 1.11 | 0.95 | 0.95 | 1.16 | 1.21 | 0.94 | 1.04 | 1.08 | 0.78 | 1.23 | 0.80 | 1.03 | 0.90 | 0.97 | 0.88 | 1.02 | 1.02 | 0.98 | 1.38 | 0.83 | 0.84 |

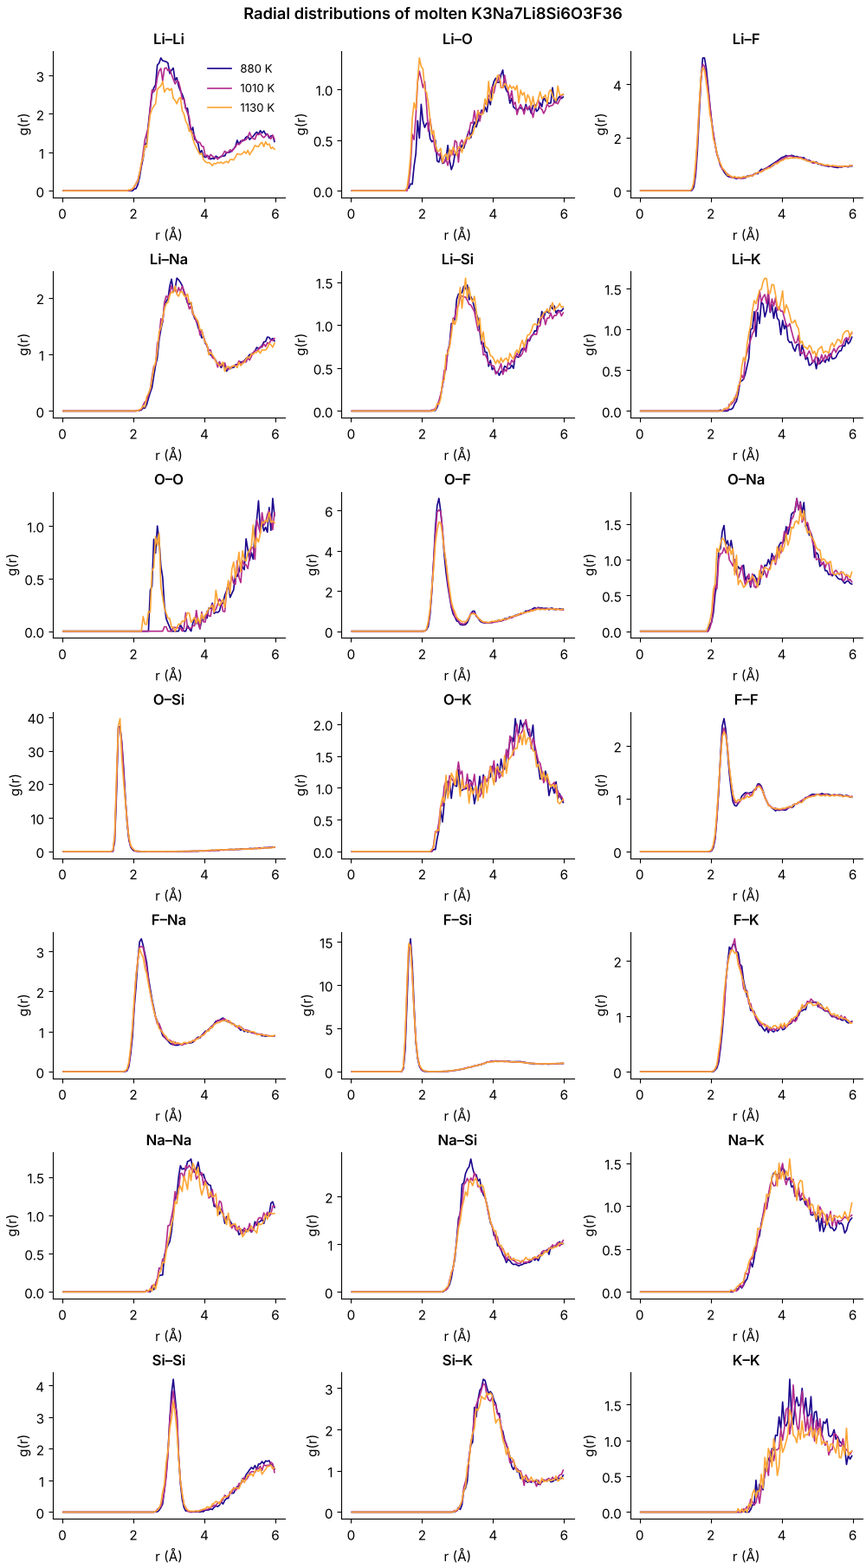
The radial distribution of each pair of elements in molten K3Na7Li8Si6O3F36, at 880, 1010 and 1130 K.

The number of neighbours is the integral of 4πr²ρ g(r) out to the minimum after the first peak, on the finer steps. A peak under 0.8 doesn't count, and a pair is left out unless g(r), smoothed, then falls to under 1 and under 0.6 of the peak within the range gathered.

| T (K) | Pair | Peak (Å) | Height | Minimum (Å) | Of the second round the first | Of the first round the second |
| --- | --- | --- | --- | --- | --- | --- |
| 880 | Li–Li | 2.78 | 3.5 | 4.25 | 4.39 | 4.39 |
| 1010 | Li–Li | 2.93 | 3.2 | 4.40 | 4.47 | 4.47 |
| 1130 | Li–Li | 2.83 | 2.8 | 4.25 | 3.48 | 3.48 |
| 1010 | Li–O | 1.93 | 1.2 | 2.70 | 0.11 | 0.30 |
| 1130 | Li–O | 1.93 | 1.3 | 2.65 | 0.12 | 0.31 |
| 880 | Li–F | 1.83 | 5.0 | 2.75 | 4.21 | 0.94 |
| 1010 | Li–F | 1.78 | 4.7 | 2.85 | 4.24 | 0.94 |
| 1130 | Li–F | 1.78 | 4.6 | 2.85 | 4.09 | 0.91 |
| 880 | Li–Na | 3.23 | 2.3 | 4.70 | 3.66 | 4.18 |
| 1010 | Li–Na | 3.38 | 2.2 | 4.70 | 3.56 | 4.06 |
| 1130 | Li–Na | 3.18 | 2.2 | 4.70 | 3.43 | 3.92 |
| 880 | Li–Si | 3.28 | 1.5 | 4.20 | 1.32 | 1.77 |
| 1010 | Li–Si | 3.08 | 1.3 | 4.10 | 1.17 | 1.56 |
| 1130 | Li–Si | 3.23 | 1.5 | 4.20 | 1.30 | 1.73 |
| 880 | Li–K | 3.62 | 1.4 | 4.90 | 1.11 | 2.96 |
| 1010 | Li–K | 3.62 | 1.5 | 5.05 | 1.27 | 3.40 |
| 1130 | Li–K | 3.53 | 1.6 | 5.00 | 1.37 | 3.65 |
| 880 | O–O | 2.68 | 1.0 | 3.20 | 0.08 | 0.08 |
| 880 | O–F | 2.48 | 6.6 | 3.20 | 7.72 | 0.64 |
| 1010 | O–F | 2.48 | 6.0 | 3.15 | 7.56 | 0.63 |
| 1130 | O–F | 2.48 | 5.4 | 3.85 | 9.54 | 0.80 |
| 880 | O–Na | 2.38 | 1.5 | 3.35 | 0.78 | 0.34 |
| 1010 | O–Na | 2.48 | 1.2 | 3.30 | 0.66 | 0.28 |
| 1130 | O–Na | 2.33 | 1.3 | 2.95 | 0.47 | 0.20 |
| 880 | O–Si | 1.62 | 37.3 | 2.35 | 1.96 | 0.98 |
| 1010 | O–Si | 1.62 | 36.8 | 2.35 | 1.92 | 0.96 |
| 1130 | O–Si | 1.62 | 39.6 | 2.50 | 1.85 | 0.93 |
| 880 | F–F | 2.38 | 2.5 | 2.75 | 2.53 | 2.53 |
| 1010 | F–F | 2.38 | 2.3 | 3.95 | 8.63 | 8.63 |
| 1130 | F–F | 2.38 | 2.3 | 3.95 | 8.32 | 8.32 |
| 880 | F–Na | 2.23 | 3.3 | 3.25 | 1.18 | 6.05 |
| 1010 | F–Na | 2.23 | 3.1 | 3.40 | 1.24 | 6.40 |
| 1130 | F–Na | 2.18 | 3.1 | 3.35 | 1.16 | 5.96 |
| 880 | F–Si | 1.68 | 15.3 | 2.30 | 0.73 | 4.40 |
| 1010 | F–Si | 1.68 | 14.7 | 2.40 | 0.72 | 4.34 |
| 1130 | F–Si | 1.62 | 14.8 | 2.35 | 0.72 | 4.30 |
| 880 | F–K | 2.62 | 2.3 | 3.80 | 0.69 | 8.31 |
| 1010 | F–K | 2.68 | 2.4 | 3.75 | 0.66 | 7.86 |
| 1130 | F–K | 2.62 | 2.2 | 3.70 | 0.62 | 7.43 |
| 880 | Na–Na | 3.62 | 1.7 | 5.05 | 3.80 | 3.80 |
| 1010 | Na–Na | 3.58 | 1.7 | 5.10 | 3.74 | 3.74 |
| 1130 | Na–Na | 3.68 | 1.7 | 5.15 | 3.59 | 3.59 |
| 880 | Na–Si | 3.38 | 2.8 | 4.75 | 2.98 | 3.48 |
| 1010 | Na–Si | 3.48 | 2.5 | 4.75 | 2.86 | 3.34 |
| 1130 | Na–Si | 3.53 | 2.4 | 4.80 | 2.82 | 3.29 |
| 880 | Na–K | 4.03 | 1.4 | 5.80 | 2.04 | 4.77 |
| 1010 | Na–K | 4.03 | 1.5 | 5.55 | 1.81 | 4.23 |
| 880 | Si–Si | 3.12 | 4.2 | 3.70 | 0.96 | 0.96 |
| 1010 | Si–Si | 3.12 | 3.8 | 3.65 | 0.92 | 0.92 |
| 1130 | Si–Si | 3.12 | 3.5 | 3.70 | 0.86 | 0.86 |
| 880 | Si–K | 3.73 | 3.2 | 5.30 | 2.35 | 4.70 |
| 1010 | Si–K | 3.73 | 3.1 | 5.25 | 2.23 | 4.46 |
| 1130 | Si–K | 3.83 | 2.9 | 5.35 | 2.18 | 4.36 |

## Diffusion

The mean squared displacement of Li, in Å²:

| Time (ps) | 880 K | 1010 K | 1130 K |
| --- | --- | --- | --- |
| 0.1 | 0.51 | 0.61 | 0.73 |
| 0.2 | 0.80 | 1.02 | 1.25 |
| 0.3 | 1.05 | 1.37 | 1.70 |
| 0.4 | 1.27 | 1.70 | 2.11 |
| 0.7 | 1.81 | 2.57 | 3.26 |
| 1.2 | 2.64 | 3.90 | 4.99 |
| 1.9 | 3.72 | 5.73 | 7.26 |
| 3.1 | 5.51 | 8.84 | 11.14 |
| 5.0 | 8.37 | 13.87 | 17.30 |
| 7.5 | 11.90 | 20.57 | 25.42 |
| 10.0 | 15.54 | 26.92 | 33.56 |
| 12.5 | 18.96 | 33.29 | 41.37 |
| 15.0 | 21.89 | 39.18 | 49.34 |
| 17.5 | 24.82 | 45.48 | 57.93 |
| 20.0 | 27.44 | 50.80 | 66.68 |

The mean squared displacement of O, in Å²:

| Time (ps) | 880 K | 1010 K | 1130 K |
| --- | --- | --- | --- |
| 0.1 | 0.24 | 0.29 | 0.33 |
| 0.2 | 0.55 | 0.68 | 0.79 |
| 0.3 | 0.79 | 0.99 | 1.15 |
| 0.4 | 0.95 | 1.21 | 1.43 |
| 0.7 | 1.25 | 1.67 | 2.05 |
| 1.2 | 1.62 | 2.13 | 2.78 |
| 1.9 | 1.99 | 2.67 | 3.65 |
| 3.1 | 2.53 | 3.55 | 5.03 |
| 5.0 | 3.24 | 4.73 | 7.16 |
| 7.5 | 4.16 | 6.45 | 9.97 |
| 10.0 | 5.08 | 8.03 | 12.86 |
| 12.5 | 6.10 | 9.44 | 15.77 |
| 15.0 | 6.80 | 10.73 | 18.93 |
| 17.5 | 8.07 | 12.26 | 22.20 |
| 20.0 | 8.80 | 13.28 | 25.87 |

The mean squared displacement of F, in Å²:

| Time (ps) | 880 K | 1010 K | 1130 K |
| --- | --- | --- | --- |
| 0.1 | 0.34 | 0.41 | 0.48 |
| 0.2 | 0.73 | 0.89 | 1.08 |
| 0.3 | 1.06 | 1.32 | 1.63 |
| 0.4 | 1.32 | 1.69 | 2.12 |
| 0.7 | 1.90 | 2.55 | 3.31 |
| 1.2 | 2.70 | 3.64 | 4.90 |
| 1.9 | 3.65 | 4.98 | 6.76 |
| 3.1 | 5.04 | 7.01 | 9.58 |
| 5.0 | 6.90 | 9.79 | 13.49 |
| 7.5 | 8.95 | 12.91 | 18.24 |
| 10.0 | 10.98 | 15.66 | 23.00 |
| 12.5 | 12.84 | 18.40 | 27.73 |
| 15.0 | 14.31 | 20.79 | 32.99 |
| 17.5 | 16.08 | 23.08 | 38.13 |
| 20.0 | 17.71 | 25.26 | 44.02 |

The mean squared displacement of Na, in Å²:

| Time (ps) | 880 K | 1010 K | 1130 K |
| --- | --- | --- | --- |
| 0.1 | 0.46 | 0.56 | 0.64 |
| 0.2 | 0.83 | 1.03 | 1.24 |
| 0.3 | 1.09 | 1.39 | 1.72 |
| 0.4 | 1.31 | 1.71 | 2.15 |
| 0.7 | 1.88 | 2.56 | 3.32 |
| 1.2 | 2.72 | 3.81 | 5.20 |
| 1.9 | 3.88 | 5.52 | 7.82 |
| 3.1 | 5.83 | 8.41 | 12.42 |
| 5.0 | 8.76 | 13.28 | 19.34 |
| 7.5 | 12.59 | 19.52 | 28.91 |
| 10.0 | 16.47 | 25.66 | 38.35 |
| 12.5 | 20.18 | 31.59 | 48.61 |
| 15.0 | 23.35 | 36.53 | 57.88 |
| 17.5 | 26.86 | 42.24 | 66.77 |
| 20.0 | 30.28 | 47.73 | 76.50 |

The mean squared displacement of Si, in Å²:

| Time (ps) | 880 K | 1010 K | 1130 K |
| --- | --- | --- | --- |
| 0.1 | 0.13 | 0.15 | 0.18 |
| 0.2 | 0.32 | 0.40 | 0.48 |
| 0.3 | 0.49 | 0.63 | 0.77 |
| 0.4 | 0.63 | 0.83 | 1.03 |
| 0.7 | 0.91 | 1.27 | 1.64 |
| 1.2 | 1.27 | 1.75 | 2.44 |
| 1.9 | 1.70 | 2.36 | 3.43 |
| 3.1 | 2.36 | 3.42 | 5.04 |
| 5.0 | 3.31 | 4.90 | 7.57 |
| 7.5 | 4.50 | 6.74 | 10.98 |
| 10.0 | 5.75 | 8.31 | 14.32 |
| 12.5 | 7.00 | 9.93 | 17.79 |
| 15.0 | 7.85 | 11.26 | 21.72 |
| 17.5 | 9.26 | 12.43 | 25.54 |
| 20.0 | 10.48 | 13.48 | 29.53 |

The mean squared displacement of K, in Å²:

| Time (ps) | 880 K | 1010 K | 1130 K |
| --- | --- | --- | --- |
| 0.1 | 0.40 | 0.45 | 0.51 |
| 0.2 | 0.86 | 0.99 | 1.16 |
| 0.3 | 1.17 | 1.38 | 1.67 |
| 0.4 | 1.42 | 1.72 | 2.12 |
| 0.7 | 2.02 | 2.57 | 3.27 |
| 1.2 | 2.90 | 3.82 | 4.99 |
| 1.9 | 3.97 | 5.53 | 7.37 |
| 3.1 | 5.74 | 8.50 | 10.96 |
| 5.0 | 8.28 | 14.03 | 16.51 |
| 7.5 | 11.70 | 21.52 | 23.23 |
| 10.0 | 15.31 | 29.67 | 29.23 |
| 12.5 | 19.25 | 36.57 | 35.04 |
| 15.0 | 22.68 | 43.13 | 40.32 |
| 17.5 | 27.46 | 49.56 | 46.95 |
| 20.0 | 29.78 | 57.31 | 52.27 |

D is a sixth of the slope between a tenth and four tenths of the run, with an error from resampling the atoms. The table has it in 10⁻⁵ cm²/s, which is a tenth of an Å²/ps.

| Element | 880 K | 1010 K | 1130 K |
| --- | --- | --- | --- |
| Li | 2.13 ± 0.20 | 4.12 ± 0.32 | 5.45 ± 0.45 |
| O | 0.62 ± 0.08 | 0.95 ± 0.23 | 2.06 ± 0.27 |
| F | 1.19 ± 0.05 | 1.71 ± 0.10 | 3.37 ± 0.15 |
| Na | 2.38 ± 0.19 | 3.80 ± 0.37 | 6.35 ± 0.48 |
| Si | 0.79 ± 0.08 | 0.95 ± 0.11 | 2.44 ± 0.22 |
| K | 2.46 ± 0.27 | 4.75 ± 0.70 | 3.95 ± 0.55 |

## Ionic conductivity

If the ions moved independently with their nominal charges, σ would be Σ N q² D / (V kT), which is 16.02 S/cm when q is in e, D in Å²/ps, V in Å³ and kT in eV. At 880 K that is 16.02 × (64 × 1² × 0.2129 + 24 × 2² × 0.0624 + 288 × 1² × 0.1191 + 56 × 1² × 0.2380 + 48 × 4² × 0.0788 + 24 × 1² × 0.2463)/(7708 × 0.0758) = 3.66 S/cm. Ions that are bound in a complex move together and carry less. So the second value uses the growth of the squared total dipole, Σ q r, between 1 and 3 ps, in the place of 6 t Σ N q² D. Its error is from five blocks.

| T (K) | Independent (S/cm) | Dipole's growth over 6 t V (e²/Å ps) | Together (S/cm) |
| --- | --- | --- | --- |
| 880 | 3.66 ± 0.19 | 5.94e-3 ± 1.15e-3 | 1.25 ± 0.24 |
| 1010 | 4.40 ± 0.23 | 7.29e-3 ± 5.57e-4 | 1.34 ± 0.10 |
| 1130 | 7.67 ± 0.37 | 1.54e-2 ± 2.14e-3 | 2.53 ± 0.35 |

## Viscosity

The viscosity is V/kT times the integral of a shear stress's correlation with itself. Five independent shear stresses were followed, each in two halves of the run, and the error is the standard error of those ten. The table has the integral in mPa s against its upper limit.

| Limit (ps) | 880 K | 1010 K | 1130 K |
| --- | --- | --- | --- |
| 0.2 | 1.35 ± 0.09 | 1.14 ± 0.05 | 1.07 ± 0.06 |
| 0.4 | 1.91 ± 0.18 | 1.45 ± 0.11 | 1.46 ± 0.11 |
| 0.6 | 2.35 ± 0.26 | 1.68 ± 0.15 | 1.71 ± 0.14 |
| 0.8 | 2.68 ± 0.35 | 1.85 ± 0.22 | 1.86 ± 0.16 |
| 1.0 | 2.98 ± 0.45 | 2.01 ± 0.25 | 1.92 ± 0.17 |
| 1.2 | 3.19 ± 0.53 | 2.20 ± 0.30 | 1.93 ± 0.21 |
| 1.4 | 3.34 ± 0.60 | 2.37 ± 0.33 | 1.96 ± 0.23 |
| 1.6 | 3.47 ± 0.64 | 2.51 ± 0.33 | 2.00 ± 0.26 |
| 1.8 | 3.58 ± 0.69 | 2.58 ± 0.33 | 2.06 ± 0.29 |
| 2.0 | 3.74 ± 0.72 | 2.59 ± 0.34 | 2.11 ± 0.33 |
| 2.2 | 3.79 ± 0.76 | 2.59 ± 0.36 | 2.13 ± 0.36 |
| 2.4 | 3.77 ± 0.81 | 2.69 ± 0.38 | 2.12 ± 0.38 |
| 2.6 | 3.72 ± 0.83 | 2.67 ± 0.40 | 2.09 ± 0.39 |
| 2.8 | 3.71 ± 0.86 | 2.70 ± 0.41 | 2.04 ± 0.38 |
| 3.0 | 3.75 ± 0.91 | 2.76 ± 0.38 | 2.02 ± 0.38 |
| 3.2 | 3.77 ± 0.97 | 2.82 ± 0.39 | 2.01 ± 0.39 |
| 3.4 | 3.79 ± 1.03 | 2.86 ± 0.40 | 1.98 ± 0.40 |
| 3.6 | 3.85 ± 1.06 | 2.87 ± 0.40 | 1.97 ± 0.41 |
| 3.8 | 3.89 ± 1.11 | 2.93 ± 0.41 | 1.93 ± 0.41 |
| 4.0 | 3.95 ± 1.14 | 2.87 ± 0.42 | 1.92 ± 0.40 |

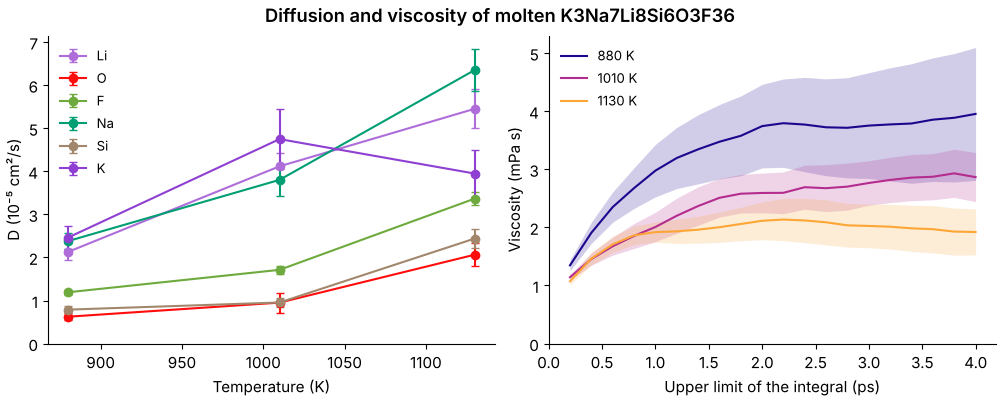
Each element's diffusion coefficient in molten K3Na7Li8Si6O3F36 against temperature (left), and the Green–Kubo integral of its shear stress with its standard error (right). Its noise grows with the limit, so a viscosity is read from the first stretch that rises by under 15%, if there is one, and leaves out any later drift.

Noise grows with the limit, so the value taken is the mean over the first stretch, from 0.6, 1, 1.4 or 2 ps to twice that, in which the integral rises by under 15%. Half that stretch's change is added to its error in quadrature. Failing such a stretch the last is used, and gives only a lower limit if the rise is larger than the error. At 880 K it is 3.64 ± 0.76 mPa s, from 1.4 to 2.8 ps. At 1010 K it is 2.59 ± 0.40 mPa s, from 1.4 to 2.8 ps. At 1130 K it is 1.86 ± 0.20 mPa s, from 0.6 to 1.2 ps.
